# Absorption with the atoms in motion: MoXeO3, polymorph S227

The nominal charges in MoXeO3 are Mo +4, Xe +2 and O -2.

## Absorption with the atoms in motion, of MoXeO3 in polymorph S227

Structure: S227 (P21/c), 40 atoms

Displacing a supercell's atoms lets light drive transitions that the static crystal forbids, by momentum or by symmetry, and it shifts and smears the allowed ones. So the independent-particle spectrum of the main supercell of 80 atoms, from the calculation of the gap against temperature, is compared at rest and as displaced for 300 K. Each is VASP's, in r²SCAN+rVV10 at the held density, on a 3×3×2 mesh of 9 distinct wave vectors, with Gaussians of 0.1 eV. It is used up to 5.49 eV, within which the empty bands cover every transition. The density comes from one wave vector and the mesh need not have the crystal's symmetry, so directions that should be alike can differ a little.

### At rest

The least gap on the mesh is 1.4922 eV. VASP printed these diagonal components:

```
  frequency dependent IMAGINARY DIELECTRIC FUNCTION (independent particle, no local field effects) density-density
     E(ev)      X         Y         Z
    1.000000    0.000000    0.000000    0.000000
    1.100000    0.000000    0.000000    0.000000
    1.200000    0.000000    0.000000    0.000000
    1.300000    0.000000    0.000004    0.000000
    1.400000    0.000000    0.000072    0.000000
    1.500000    0.000000    0.000177    0.000000
    1.600000    0.000002    0.000212    0.000000
    1.700000    0.000106    0.001197    0.000010
    1.800000    0.001046    0.001476    0.000177
    1.900000    0.001562    0.001818    0.000627
    2.000000    0.001146    0.007402    0.000982
    2.100000    0.002049    0.008658    0.001340
    2.200000    0.002913    0.007693    0.002287
    2.300000    0.005833    0.020364    0.005545
    2.400000    0.009428    0.026916    0.009610
    2.500000    0.016441    0.028823    0.010231
    2.600000    0.021923    0.032502    0.014697
    2.700000    0.025055    0.036906    0.032713
    2.800000    0.035140    0.044898    0.076392
    2.900000    0.054985    0.068556    0.098308
    3.000000    0.096110    0.112412    0.116668
    3.100000    0.117946    0.237950    0.143605
    3.200000    0.160035    0.805149    0.217212
    3.300000    0.187982    1.168507    0.334769
    3.400000    0.264363    1.427559    0.614927
    3.500000    0.362740    2.201111    1.048136
    3.600000    0.481989    2.040767    2.007919
    3.700000    0.842978    2.004933    3.086139
    3.800000    0.965542    1.894760    3.253172
    3.900000    1.157488    2.823571    3.929950
    4.000000    1.477430    3.789437    4.210822
    4.100000    1.980603    3.989251    4.381317
    4.200000    2.786806    4.549703    3.768152
    4.300000    3.116590    4.678661    3.406595
    4.400000    3.537910    5.549177    3.388484
    4.500000    3.789441    4.748178    3.041355
    4.600000    3.858064    3.934306    3.763428
    4.700000    4.717418    4.385416    4.293827
    4.800000    5.245765    4.947791    4.077270
    4.900000    5.105158    4.577259    3.945814
    5.000000    5.201966    3.952668    3.784432
    5.100000    6.459196    3.257654    4.050775
    5.200000    6.340919    3.726755    4.499201
    5.300000    5.525957    3.163825    4.086731
    5.400000    4.988668    2.213388    3.935279
```

### At 300 K, pattern 1, forward

The least gap on the mesh is 1.1696 eV. VASP printed these diagonal components:

```
  frequency dependent IMAGINARY DIELECTRIC FUNCTION (independent particle, no local field effects) density-density
     E(ev)      X         Y         Z
    1.000000    0.000002    0.000000    0.000001
    1.100000    0.000026    0.000004    0.000011
    1.200000    0.000080    0.000033    0.000029
    1.300000    0.000234    0.000188    0.000083
    1.400000    0.000441    0.000243    0.000156
    1.500000    0.000432    0.000204    0.000166
    1.600000    0.000761    0.000610    0.000355
    1.700000    0.001256    0.001062    0.000544
    1.800000    0.002147    0.002050    0.000873
    1.900000    0.003215    0.004559    0.001529
    2.000000    0.005736    0.008696    0.003015
    2.100000    0.011346    0.013240    0.005273
    2.200000    0.019095    0.021220    0.008800
    2.300000    0.030449    0.034053    0.014813
    2.400000    0.044296    0.068543    0.024280
    2.500000    0.056471    0.101956    0.056917
    2.600000    0.072638    0.151388    0.118375
    2.700000    0.094084    0.232973    0.145658
    2.800000    0.121939    0.290948    0.183315
    2.900000    0.159201    0.424346    0.237593
    3.000000    0.220458    0.698771    0.349641
    3.100000    0.298589    0.989781    0.522520
    3.200000    0.387840    1.379893    0.754689
    3.300000    0.486964    1.825822    1.176966
    3.400000    0.612071    2.187301    1.635827
    3.500000    0.749443    2.397902    2.056377
    3.600000    0.992963    2.608450    2.519831
    3.700000    1.335204    3.029385    2.829265
    3.800000    1.666969    3.269280    3.075351
    3.900000    2.044657    3.508404    3.173217
    4.000000    2.292894    3.943925    3.545743
    4.100000    2.617981    4.121802    3.873419
    4.200000    3.044123    4.037068    3.789260
    4.300000    3.476660    4.118666    3.722262
    4.400000    3.985054    4.184607    3.724188
    4.500000    4.466386    4.256565    3.748146
    4.600000    4.704576    4.487221    3.859289
    4.700000    4.780086    4.328059    3.670178
    4.800000    4.853118    3.828892    3.499062
    4.900000    4.853401    3.345501    3.608564
    5.000000    4.891332    3.108323    3.663368
    5.100000    5.035377    3.085419    3.720291
    5.200000    4.971057    2.985709    3.644287
    5.300000    4.689659    2.710878    3.498356
    5.400000    4.205912    2.490233    3.227823
```

### At 300 K, pattern 1, reversed

The least gap on the mesh is 1.2234 eV. VASP printed these diagonal components:

```
  frequency dependent IMAGINARY DIELECTRIC FUNCTION (independent particle, no local field effects) density-density
     E(ev)      X         Y         Z
    1.000000    0.000001    0.000000    0.000002
    1.100000    0.000018    0.000017    0.000055
    1.200000    0.000083    0.000153    0.000238
    1.300000    0.000127    0.000650    0.000159
    1.400000    0.000686    0.001581    0.000298
    1.500000    0.002565    0.003777    0.001526
    1.600000    0.005558    0.004603    0.002413
    1.700000    0.010730    0.006578    0.003129
    1.800000    0.020574    0.010483    0.006718
    1.900000    0.022638    0.014706    0.010491
    2.000000    0.027415    0.026440    0.015733
    2.100000    0.050635    0.048132    0.025705
    2.200000    0.071332    0.072949    0.036496
    2.300000    0.089423    0.093945    0.058809
    2.400000    0.107067    0.117812    0.103914
    2.500000    0.149576    0.158113    0.135397
    2.600000    0.193157    0.205254    0.169540
    2.700000    0.237029    0.249592    0.246696
    2.800000    0.305587    0.391876    0.325819
    2.900000    0.393222    0.616630    0.460713
    3.000000    0.467959    0.893928    0.616912
    3.100000    0.555692    1.089619    0.782511
    3.200000    0.681057    1.399812    1.014390
    3.300000    0.845197    1.679909    1.433333
    3.400000    1.062331    1.686099    1.898939
    3.500000    1.360159    1.881843    2.454940
    3.600000    1.727012    2.282596    3.127454
    3.700000    2.170357    2.667207    3.660750
    3.800000    2.625599    3.294602    4.121747
    3.900000    2.993238    3.749531    4.452176
    4.000000    3.375034    3.909534    4.263449
    4.100000    3.775988    3.930543    3.979587
    4.200000    4.317303    4.165566    3.793138
    4.300000    4.830694    4.333326    3.743944
    4.400000    5.231609    4.301087    3.795551
    4.500000    5.318808    4.298078    4.042683
    4.600000    5.114151    4.288258    4.002483
    4.700000    4.998988    4.139837    3.757639
    4.800000    4.960079    3.798378    3.743192
    4.900000    4.853465    3.525356    3.743275
    5.000000    4.771896    3.369641    3.777706
    5.100000    4.554043    3.275745    3.783044
    5.200000    4.346839    3.106607    3.611117
    5.300000    4.097183    2.927931    3.446274
    5.400000    3.863173    2.846302    3.243455
```

### At 300 K, pattern 2, forward

The least gap on the mesh is 1.2417 eV. VASP printed these diagonal components:

```
  frequency dependent IMAGINARY DIELECTRIC FUNCTION (independent particle, no local field effects) density-density
     E(ev)      X         Y         Z
    1.000000    0.000000    0.000001    0.000000
    1.100000    0.000021    0.000031    0.000002
    1.200000    0.000140    0.000201    0.000017
    1.300000    0.000244    0.000372    0.000055
    1.400000    0.001278    0.001873    0.000400
    1.500000    0.002670    0.004584    0.001042
    1.600000    0.002641    0.009295    0.001881
    1.700000    0.005359    0.018008    0.002998
    1.800000    0.013869    0.030719    0.006413
    1.900000    0.030554    0.050393    0.012978
    2.000000    0.057192    0.099363    0.021575
    2.100000    0.052643    0.102046    0.034558
    2.200000    0.043298    0.094796    0.066534
    2.300000    0.054540    0.104287    0.109889
    2.400000    0.073099    0.119418    0.191343
    2.500000    0.089423    0.191031    0.246614
    2.600000    0.129090    0.256096    0.342237
    2.700000    0.192557    0.371129    0.455733
    2.800000    0.246620    0.575954    0.520339
    2.900000    0.298518    0.864250    0.706530
    3.000000    0.387535    1.209911    0.904453
    3.100000    0.511842    1.496272    1.212936
    3.200000    0.680889    1.789308    1.595031
    3.300000    0.827792    1.851803    2.048092
    3.400000    0.953549    1.952409    2.712508
    3.500000    1.044067    2.177943    3.125067
    3.600000    1.271171    2.681118    3.454621
    3.700000    1.718688    3.081093    3.724979
    3.800000    2.193048    3.541094    3.871630
    3.900000    2.616499    3.975925    3.809982
    4.000000    3.084365    3.945071    3.776953
    4.100000    3.531297    3.958365    3.919547
    4.200000    3.671825    3.774024    4.052734
    4.300000    3.969714    3.804951    3.988597
    4.400000    4.281304    3.953058    3.917429
    4.500000    4.623546    4.099345    4.064014
    4.600000    4.984537    3.970796    4.180870
    4.700000    5.054068    3.781236    4.123909
    4.800000    5.116567    3.670389    3.945036
    4.900000    5.192938    3.558839    4.017921
    5.000000    5.169456    3.424507    3.992502
    5.100000    4.814783    3.219875    3.692347
    5.200000    4.493160    2.985634    3.600079
    5.300000    4.381665    2.735759    3.541089
    5.400000    4.252318    2.467873    3.268137
```

### At 300 K, pattern 2, reversed

The least gap on the mesh is 1.3973 eV. VASP printed these diagonal components:

```
  frequency dependent IMAGINARY DIELECTRIC FUNCTION (independent particle, no local field effects) density-density
     E(ev)      X         Y         Z
    1.000000    0.000000    0.000000    0.000000
    1.100000    0.000000    0.000000    0.000000
    1.200000    0.000000    0.000000    0.000000
    1.300000    0.000008    0.000004    0.000001
    1.400000    0.000022    0.000095    0.000003
    1.500000    0.000057    0.000654    0.000041
    1.600000    0.000326    0.001206    0.000231
    1.700000    0.001053    0.001501    0.000513
    1.800000    0.002529    0.003449    0.000679
    1.900000    0.004696    0.009347    0.001178
    2.000000    0.007680    0.012190    0.002500
    2.100000    0.013526    0.018097    0.004918
    2.200000    0.021108    0.026549    0.009783
    2.300000    0.026013    0.037124    0.024255
    2.400000    0.038975    0.064983    0.051657
    2.500000    0.061106    0.100199    0.099205
    2.600000    0.093861    0.144267    0.198945
    2.700000    0.125599    0.194445    0.255188
    2.800000    0.168743    0.232633    0.298698
    2.900000    0.225122    0.296251    0.355875
    3.000000    0.275968    0.441819    0.418137
    3.100000    0.328575    0.661127    0.482955
    3.200000    0.403630    0.868234    0.603614
    3.300000    0.482043    1.146483    0.757841
    3.400000    0.585095    1.423141    1.020253
    3.500000    0.756356    1.740152    1.511173
    3.600000    1.027340    2.272311    2.102201
    3.700000    1.365274    2.580703    2.655816
    3.800000    1.709908    2.888134    3.057306
    3.900000    1.963922    3.273516    3.377664
    4.000000    2.278209    3.806068    3.647060
    4.100000    2.695934    4.092879    3.632089
    4.200000    3.216729    4.380048    3.430960
    4.300000    3.700707    4.433934    3.350107
    4.400000    4.048834    4.486601    3.390013
    4.500000    4.289344    4.504159    3.518221
    4.600000    4.611310    4.364512    3.562718
    4.700000    4.757833    4.223282    3.609746
    4.800000    4.735110    4.111183    3.796461
    4.900000    4.811549    3.867779    3.919108
    5.000000    4.914870    3.407640    3.961793
    5.100000    4.866203    3.258071    3.829968
    5.200000    4.537660    3.134621    3.601472
    5.300000    4.262171    2.899469    3.378795
    5.400000    4.066119    2.625440    3.246787
```

### The onset and the weight

VASP's data file has the same curves more finely. Averaged over the three directions, over steps of 0.02 eV, and over each pair of arrangements, they are:

```
E (eV), at rest, pattern 1, pattern 2
1.16 0.0000 0.0001 0.0000
1.18 0.0000 0.0001 0.0000
1.20 0.0000 0.0001 0.0001
1.22 0.0000 0.0001 0.0001
1.24 0.0000 0.0001 0.0001
1.26 0.0000 0.0002 0.0001
1.28 0.0000 0.0002 0.0001
1.30 0.0000 0.0002 0.0001
1.32 0.0000 0.0003 0.0002
1.34 0.0000 0.0003 0.0002
1.36 0.0000 0.0004 0.0003
1.38 0.0000 0.0005 0.0004
1.40 0.0000 0.0006 0.0006
1.42 0.0000 0.0007 0.0008
1.44 0.0000 0.0009 0.0010
1.46 0.0001 0.0011 0.0012
1.48 0.0001 0.0012 0.0013
1.50 0.0001 0.0014 0.0015
1.52 0.0001 0.0016 0.0017
1.54 0.0001 0.0018 0.0019
1.56 0.0001 0.0020 0.0021
1.58 0.0001 0.0022 0.0023
1.60 0.0001 0.0024 0.0026
1.62 0.0001 0.0026 0.0029
1.64 0.0002 0.0028 0.0032
1.66 0.0002 0.0031 0.0037
1.68 0.0003 0.0035 0.0042
1.70 0.0004 0.0039 0.0049
1.72 0.0005 0.0044 0.0057
1.74 0.0006 0.0050 0.0067
1.76 0.0007 0.0057 0.0076
1.78 0.0008 0.0064 0.0086
1.80 0.0009 0.0071 0.0096
1.82 0.0010 0.0078 0.0107
1.84 0.0010 0.0083 0.0119
1.86 0.0011 0.0088 0.0135
1.88 0.0012 0.0091 0.0156
1.90 0.0013 0.0095 0.0182
1.92 0.0015 0.0100 0.0213
1.94 0.0019 0.0107 0.0246
1.96 0.0022 0.0116 0.0279
1.98 0.0027 0.0129 0.0309
2.00 0.0032 0.0145 0.0334
2.02 0.0036 0.0164 0.0352
2.04 0.0039 0.0186 0.0363
2.06 0.0041 0.0209 0.0370
2.08 0.0041 0.0233 0.0373
2.10 0.0040 0.0257 0.0376
2.12 0.0039 0.0281 0.0381
2.14 0.0038 0.0306 0.0389
2.16 0.0038 0.0331 0.0400
2.18 0.0039 0.0356 0.0417
2.20 0.0043 0.0383 0.0437
2.22 0.0050 0.0411 0.0461
2.24 0.0060 0.0441 0.0488
2.26 0.0074 0.0471 0.0518
2.28 0.0089 0.0503 0.0553
2.30 0.0106 0.0536 0.0594
2.32 0.0122 0.0573 0.0642
2.34 0.0135 0.0615 0.0697
2.36 0.0145 0.0664 0.0759
2.38 0.0150 0.0718 0.0827
2.40 0.0153 0.0777 0.0899
2.42 0.0155 0.0838 0.0974
2.44 0.0159 0.0901 0.1052
2.46 0.0166 0.0964 0.1133
2.48 0.0175 0.1029 0.1219
2.50 0.0185 0.1098 0.1313
2.52 0.0195 0.1172 0.1418
2.54 0.0205 0.1252 0.1534
2.56 0.0213 0.1338 0.1662
2.58 0.0221 0.1427 0.1798
2.60 0.0230 0.1517 0.1941
2.62 0.0242 0.1609 0.2087
2.64 0.0256 0.1702 0.2233
2.66 0.0272 0.1799 0.2377
2.68 0.0292 0.1901 0.2519
2.70 0.0316 0.2011 0.2658
2.72 0.0345 0.2128 0.2795
2.74 0.0381 0.2253 0.2933
2.76 0.0424 0.2389 0.3078
2.78 0.0472 0.2537 0.3234
2.80 0.0521 0.2700 0.3406
2.82 0.0569 0.2881 0.3600
2.84 0.0612 0.3081 0.3816
2.86 0.0652 0.3304 0.4053
2.88 0.0693 0.3550 0.4309
2.90 0.0740 0.3821 0.4578
2.92 0.0798 0.4114 0.4859
2.94 0.0866 0.4427 0.5149
2.96 0.0940 0.4752 0.5446
2.98 0.1014 0.5083 0.5751
3.00 0.1084 0.5412 0.6064
3.02 0.1150 0.5737 0.6386
3.04 0.1222 0.6058 0.6721
3.06 0.1317 0.6379 0.7070
3.08 0.1458 0.6712 0.7438
3.10 0.1671 0.7066 0.7824
3.12 0.1972 0.7450 0.8228
3.14 0.2370 0.7869 0.8646
3.16 0.2852 0.8328 0.9070
3.18 0.3390 0.8826 0.9491
3.20 0.3939 0.9365 0.9900
3.22 0.4449 0.9941 1.0293
3.24 0.4880 1.0547 1.0671
3.26 0.5213 1.1170 1.1048
3.28 0.5454 1.1797 1.1439
3.30 0.5637 1.2412 1.1859
3.32 0.5818 1.3003 1.2320
3.34 0.6061 1.3565 1.2819
3.36 0.6430 1.4101 1.3344
3.38 0.6972 1.4620 1.3880
3.40 0.7700 1.5139 1.4411
3.42 0.8580 1.5672 1.4934
3.44 0.9541 1.6234 1.5458
3.46 1.0487 1.6835 1.6005
3.48 1.1332 1.7480 1.6600
3.50 1.2031 1.8170 1.7263
3.52 1.2597 1.8904 1.8001
3.54 1.3097 1.9674 1.8805
3.56 1.3628 2.0470 1.9650
3.58 1.4282 2.1281 2.0506
3.60 1.5113 2.2097 2.1346
3.62 1.6109 2.2911 2.2156
3.64 1.7193 2.3722 2.2936
3.66 1.8244 2.4531 2.3698
3.68 1.9132 2.5340 2.4453
3.70 1.9761 2.6154 2.5211
3.72 2.0103 2.6969 2.5967
3.74 2.0206 2.7779 2.6712
3.76 2.0186 2.8575 2.7431
3.78 2.0198 2.9348 2.8116
3.80 2.0399 3.0087 2.8767
3.82 2.0915 3.0787 2.9388
3.84 2.1816 3.1447 2.9987
3.86 2.3095 3.2067 3.0571
3.88 2.4664 3.2651 3.1141
3.90 2.6366 3.3200 3.1695
3.92 2.8009 3.3719 3.2232
3.94 2.9414 3.4211 3.2753
3.96 3.0468 3.4680 3.3257
3.98 3.1160 3.5126 3.3748
4.00 3.1586 3.5549 3.4229
4.02 3.1907 3.5944 3.4700
4.04 3.2291 3.6305 3.5159
4.06 3.2851 3.6626 3.5599
4.08 3.3610 3.6910 3.6010
4.10 3.4505 3.7165 3.6380
4.12 3.5410 3.7408 3.6700
4.14 3.6189 3.7658 3.6965
4.16 3.6735 3.7932 3.7183
4.18 3.6999 3.8240 3.7368
4.20 3.7005 3.8579 3.7545
4.22 3.6844 3.8939 3.7734
4.24 3.6656 3.9306 3.7950
4.26 3.6599 3.9670 3.8198
4.28 3.6809 4.0026 3.8468
4.30 3.7360 4.0376 3.8746
4.32 3.8230 4.0721 3.9021
4.34 3.9292 4.1062 3.9289
4.36 4.0340 4.1397 3.9555
4.38 4.1152 4.1722 3.9832
4.40 4.1554 4.2036 4.0130
4.42 4.1478 4.2342 4.0456
4.44 4.0979 4.2645 4.0803
4.46 4.0210 4.2950 4.1158
4.48 3.9362 4.3256 4.1505
4.50 3.8610 4.3549 4.1829
4.52 3.8067 4.3809 4.2117
4.54 3.7782 4.4011 4.2360
4.56 3.7763 4.4132 4.2555
4.58 3.8012 4.4158 4.2698
4.60 3.8538 4.4088 4.2788
4.62 3.9351 4.3933 4.2827
4.64 4.0446 4.3709 4.2817
4.66 4.1770 4.3435 4.2766
4.68 4.3217 4.3124 4.2683
4.70 4.4644 4.2791 4.2583
4.72 4.5901 4.2446 4.2483
4.74 4.6860 4.2100 4.2396
4.76 4.7450 4.1763 4.2335
4.78 4.7665 4.1441 4.2301
4.80 4.7555 4.1139 4.2292
4.82 4.7213 4.0855 4.2299
4.84 4.6751 4.0588 4.2312
4.86 4.6266 4.0335 4.2319
4.88 4.5822 4.0100 4.2312
4.90 4.5429 3.9884 4.2278
4.92 4.5051 3.9696 4.2209
4.94 4.4633 3.9541 4.2097
4.96 4.4143 3.9425 4.1934
4.98 4.3612 3.9347 4.1718
5.00 4.3144 3.9305 4.1448
5.02 4.2895 3.9286 4.1128
5.04 4.3019 3.9274 4.0761
5.06 4.3600 3.9247 4.0355
5.08 4.4610 3.9190 3.9921
5.10 4.5895 3.9086 3.9468
5.12 4.7212 3.8929 3.9010
5.14 4.8299 3.8715 3.8554
5.16 4.8937 3.8447 3.8108
5.18 4.9011 3.8131 3.7675
5.20 4.8528 3.7774 3.7255
5.22 4.7601 3.7386 3.6849
5.24 4.6399 3.6974 3.6457
5.26 4.5094 3.6541 3.6077
5.28 4.3807 3.6088 3.5704
5.30 4.2593 3.5616 3.5331
5.32 4.1445 3.5125 3.4948
5.34 4.0329 3.4622 3.4547
5.36 3.9224 3.4116 3.4122
5.38 3.8143 3.3615 3.3675
5.40 3.7133 3.3129 3.3211
5.42 3.6252 3.2660 3.2738
5.44 3.5539 3.2208 3.2266
5.46 3.4984 3.1768 3.1804
```

Each is summed from zero, a row standing for 0.01 eV on either side, and the table gives the photon energy by which the area reaches each value. Areas are used since the mesh leaves spikes in the curve itself.

| Area under ε₂ from zero (eV) | Reached at rest by (eV) | At 300 K, pattern 1 (eV) | At 300 K, pattern 2 (eV) | Shift (meV) |
| --- | --- | --- | --- | --- |
| 0.01 | 2.711 | 2.240 | 2.127 | −527 ± 57 |
| 0.03 | 3.008 | 2.512 | 2.447 | −528 ± 32 |
| 0.1 | 3.266 | 2.858 | 2.783 | −446 ± 38 |
| 0.3 | 3.515 | 3.195 | 3.140 | −348 ± 27 |
| 1 | 3.892 | 3.636 | 3.625 | −261 ± 6 |
| 3 | 4.455 | 4.240 | 4.251 | −209 ± 6 |

The area in each window, in eV, shows how the motion changes the absorption there.

| Window (eV) | At rest | At 300 K |
| --- | --- | --- |
| 1.0 to 1.5 | 0.0000 | 0.0002 ± 0.0001 |
| 1.5 to 2.0 | 0.0004 | 0.0041 ± 0.0011 |
| 2.0 to 2.5 | 0.0045 | 0.0283 ± 0.0027 |
| 2.5 to 3.0 | 0.0242 | 0.1469 ± 0.0149 |
| 3.0 to 3.5 | 0.2529 | 0.5556 ± 0.0006 |
| 3.5 to 4.0 | 1.0359 | 1.3569 ± 0.0283 |
| 4.0 to 4.5 | 1.8589 | 1.9432 ± 0.0343 |
| 4.5 to 5.0 | 2.1696 | 2.1064 ± 0.0118 |

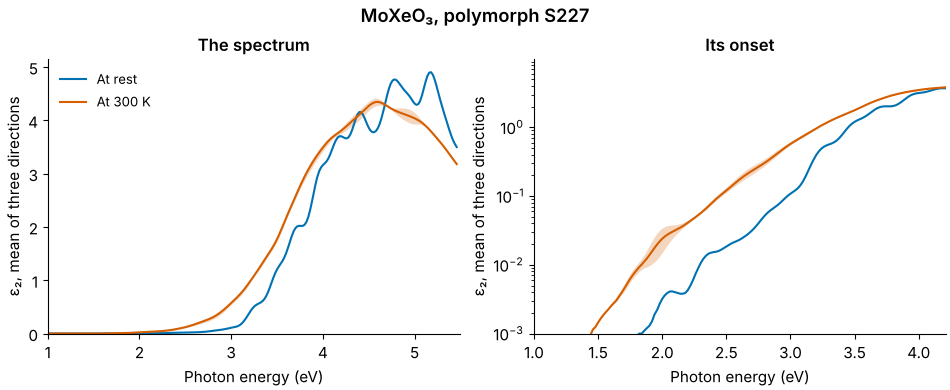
The imaginary part of the permittivity in a supercell of 80 atoms, at rest and displaced as at 300 K, on a linear and a logarithmic scale. The shading spans the two pairs of arrangements. Both curves have the same Gaussian smearing of 0.1 eV.

### Limits

The mesh's least gap at rest is 1.49 eV, against 1.49 eV at the wave vectors where the gap's shift is followed. A mesh this coarse can leave false peaks in either curve, and no finer one was tried.

The smallest areas can follow the smearing's tail and each arrangement's outermost levels, whose least gaps on the mesh are 1.17, 1.22, 1.24 and 1.40 eV. Those depend on the supercell's size, so these shifts aren't the gap's.

Electrons and holes don't interact, the gap is that of r²SCAN+rVV10, and spin–orbit coupling, thermal expansion and polar waves longer than the supercell are left out.

The bars are half the difference between two pairs of arrangements, and at least one in the last digit. They cover sampling alone, and two pairs can agree by chance.

The displacements are those of PET-MAD's harmonic phonons, and DFT's restoring work on them is 1.42 times the harmonic one.

### Wall time and hardware

VASP, r²SCAN+rVV10, self-consistent density and optical spectrum of a supercell of 80 atoms: 48 min of wall time in one run, on 60 virtual x86-64 CPUs of shared hosts, with one rank on each or on every other one
VASP, r²SCAN+rVV10, self-consistent density and optical spectrum of a supercell of 80 atoms: a median of 54.5 min of wall time each (43 to 81 over 4 runs, to the nearest minute), on 16 virtual x86-64 CPUs of shared hosts
